# Permittivity and Born charges: Zn3Ag2As2O9, polymorph S1

The nominal charges in Zn3Ag2As2O9 are Zn +2, Ag +1, As +5 and O -2.

## The electrons' response

A steady field polarises the electrons while the nuclei stay where they are. Density-functional perturbation theory gives that response, local fields included, here in r²SCAN in our DFT code, starting from a mesh of 5×5×4 k-points. The cell is the one that was relaxed for the vibrations, in r²SCAN+rVV10, and the axes are its Cartesian ones. The gap in this run is 1.38 eV.

It returned the following, as our script lays it out, with the sites numbered from 0 in the order O1, O2, O3, O4, O5, O6, O7, O8, O9, Zn1, Zn2, Zn3, As1, As2, Ag1, Ag2.

```
  ε∞ (high-frequency dielectric tensor):
        3.917200     0.004783     0.082981
        0.004783     3.913688    -0.003269
        0.082981    -0.003269     3.970114
  Born effective charges Z* (e; rows j = field, columns β = displacement):
    site 0:
         -2.043233    -0.211655    -0.215158
         -0.150228    -1.826527    -0.139315
         -0.235102    -0.173134    -1.932821
    site 1:
         -1.429165     0.070730     0.077595
          0.083808    -1.227450     0.094345
          0.014945     0.004544    -2.414911
    site 2:
         -1.616078    -0.005620    -0.218816
          0.037057    -1.348671    -0.018788
         -0.255030    -0.067802    -2.365011
    site 3:
         -1.495883    -0.141654     0.167401
         -0.145558    -2.499320     0.555038
          0.226999     0.506970    -1.827242
    site 4:
         -1.692370     0.340023    -0.037827
          0.265510    -2.207157    -0.321746
         -0.025716    -0.263039    -1.472095
    site 5:
         -1.530561     0.198940    -0.010763
          0.098100    -2.443905     0.314238
         -0.016941     0.405737    -1.835247
    site 6:
         -2.152116     0.334598     0.315911
          0.349013    -1.554189     0.091140
          0.289563     0.116911    -1.779396
    site 7:
         -2.334749    -0.261346    -0.160487
         -0.394726    -1.424994    -0.176715
         -0.159098    -0.176259    -1.727284
    site 8:
         -2.240125    -0.357136    -0.567919
         -0.251742    -1.958019    -0.177859
         -0.473329    -0.165005    -1.496388
    site 9:
          2.406070     0.082620     0.262372
          0.002100     1.971489    -0.036906
          0.055877    -0.173900     2.318043
    site 10:
          2.256926    -0.078851    -0.053169
         -0.047112     2.145590    -0.148517
          0.021037    -0.080269     2.552250
    site 11:
          2.149133     0.111109    -0.125487
         -0.053518     2.479098     0.089387
         -0.121162    -0.006009     2.639925
    site 12:
          3.322637    -0.051426     0.286105
          0.187083     3.922340    -0.129524
          0.224090     0.018590     3.244646
    site 13:
          3.385267     0.055759     0.187015
          0.038803     3.541668    -0.004307
          0.236386     0.070710     3.544458
    site 14:
          1.492464    -0.078282    -0.063939
          0.005387     1.264405    -0.006386
          0.071706    -0.040058     1.252239
    site 15:
          1.521782    -0.007810     0.157167
         -0.023980     1.165641     0.015916
          0.145773     0.022013     1.298835
  Z* charge neutrality: 0.00767275 e pre-enforcement
  ε∞ is read to err by 0.003727, Z* by 0.002100 e
```

This build chooses its own k-points for the field. Its relative estimates, times the values, put the error of ε∞ at 0.00373 and that of the charges at 0.0021 e.

The principal values of the electronic permittivity ε∞ are 3.856, 3.914 and 4.031, with a mean of 3.934. Their square roots, 1.964, 1.978 and 2.008, are the refractive indices well below the gap and above the vibrations.

## Born charges

A Born charge Z*(αβ) is the dipole along α that appears for each Å that the atom moves along β, which is also the force along β in a field along α. The charges have to sum to zero over the cell. Our DFT code's raw ones missed that by 0.0077 e, which it took off itself. The printed tensors come to the following in e, for one atom of each site:

| Site | Atoms | Mean | Principal values of the symmetric part |
| --- | --- | --- | --- |
| O1 | 1 | -1.934 | -2.33 -1.76 -1.71 |
| O2 | 1 | -1.691 | -2.42 -1.45 -1.20 |
| O3 | 1 | -1.777 | -2.43 -1.55 -1.34 |
| O4 | 1 | -1.941 | -2.83 -1.61 -1.39 |
| O5 | 1 | -1.791 | -2.42 -1.64 -1.31 |
| O6 | 1 | -1.937 | -2.63 -1.68 -1.50 |
| O7 | 1 | -1.829 | -2.40 -1.80 -1.29 |
| O8 | 1 | -1.829 | -2.50 -1.71 -1.28 |
| O9 | 1 | -1.898 | -2.68 -1.79 -1.23 |
| Zn1 | 1 | 2.232 | 1.93 2.24 2.53 |
| Zn2 | 1 | 2.318 | 2.09 2.28 2.58 |
| Zn3 | 1 | 2.423 | 2.12 2.48 2.68 |
| As1 | 1 | 3.497 | 3.02 3.54 3.93 |
| As2 | 1 | 3.490 | 3.24 3.53 3.71 |
| Ag1 | 1 | 1.336 | 1.23 1.28 1.50 |
| Ag2 | 1 | 1.329 | 1.16 1.23 1.60 |

The mean Born charges are -1.85 on O (nominally -2), +2.32 on Zn (nominally +2), +3.49 on As (nominally +5) and +1.33 on Ag (nominally +1). A Born charge differs from the ion's own charge because electrons shift along the bonds as their lengths change. The nominal charges are only those assumed for the formula, and needn't be the ions' own.

## The lattice's part

In a slow field the ions move too, along the modes that were calculated for the vibrations at Γ. A mode with the mass-weighted eigenvector e has the dipole p(α) = Σ Z*(αβ) e(β)/√m, summed over the atoms, and adds 4π(e²/4πε₀) p(α) p(β)/(V ω²) to the permittivity, where e²/4πε₀ = 14.400 eV Å.

For the mode that adds most, at 176 cm⁻¹ (A), |p|² is 0.28267 e²/amu, ω² is 0.11342 eV/Å²/amu and V is 200.50 Å³. So it adds 4π × 14.400 × 0.28267/(200.50 × 0.11342) = 2.249 to the trace, or 0.750 to the mean. All the real modes that carry a dipole follow.

| cm⁻¹ | Symmetry | Dipole p (e/√amu) | Δε xx | yy | zz | yz | xz | xy | Mean |
| --- | --- | --- | --- | --- | --- | --- | --- | --- | --- |
| 45.5 | A | 0.0334 0.1293 -0.0054 | 0.132 | 1.983 | 0.003 | -0.082 | -0.021 | 0.511 | 0.706 |
| 57.1 | A | 0.0037 0.0093 -0.0110 | 0.001 | 0.007 | 0.009 | -0.008 | -0.003 | 0.003 | 0.006 |
| 72.3 | A | 0.0378 -0.0156 -0.0802 | 0.067 | 0.011 | 0.302 | 0.059 | -0.142 | -0.028 | 0.127 |
| 82.8 | A | -0.0756 0.0413 0.1124 | 0.205 | 0.061 | 0.452 | 0.166 | -0.304 | -0.112 | 0.239 |
| 92.1 | A | 0.0276 -0.1359 -0.0229 | 0.022 | 0.535 | 0.015 | 0.090 | -0.018 | -0.109 | 0.191 |
| 100.9 | A | -0.0079 0.2023 0.0105 | 0.001 | 0.987 | 0.003 | 0.051 | -0.002 | -0.038 | 0.331 |
| 106.2 | A | 0.0378 0.0917 -0.0088 | 0.031 | 0.183 | 0.002 | -0.017 | -0.007 | 0.075 | 0.072 |
| 124.1 | A | -0.0179 0.0039 -0.0273 | 0.005 | 0.000 | 0.012 | -0.002 | 0.008 | -0.001 | 0.006 |
| 127.4 | A | 0.0707 0.1589 0.0511 | 0.076 | 0.382 | 0.040 | 0.123 | 0.055 | 0.170 | 0.166 |
| 130.4 | A | -0.0893 0.0965 0.1484 | 0.115 | 0.134 | 0.318 | 0.207 | -0.191 | -0.124 | 0.189 |
| 144.7 | A | -0.1055 0.0415 0.0929 | 0.131 | 0.020 | 0.101 | 0.045 | -0.115 | -0.051 | 0.084 |
| 147.4 | A | 0.0846 -0.0792 0.2782 | 0.081 | 0.071 | 0.874 | -0.249 | 0.266 | -0.076 | 0.342 |
| 149.5 | A | 0.2144 -0.1265 -0.1583 | 0.505 | 0.176 | 0.275 | 0.220 | -0.373 | -0.298 | 0.319 |
| 158.3 | A | -0.1547 -0.0741 0.2280 | 0.234 | 0.054 | 0.509 | -0.165 | -0.345 | 0.112 | 0.266 |
| 175.6 | A | 0.1431 0.3850 -0.3376 | 0.163 | 1.179 | 0.907 | -1.034 | -0.384 | 0.438 | 0.750 |
| 190.7 | A | -0.2286 0.0641 0.2299 | 0.353 | 0.028 | 0.356 | 0.099 | -0.355 | -0.099 | 0.246 |
| 201.0 | A | 0.0105 -0.2519 0.0719 | 0.001 | 0.385 | 0.031 | -0.110 | 0.005 | -0.016 | 0.139 |
| 216.7 | A | 0.0793 0.0272 0.3182 | 0.033 | 0.004 | 0.529 | 0.045 | 0.132 | 0.011 | 0.189 |
| 229.9 | A | 0.4141 0.1394 0.1228 | 0.796 | 0.090 | 0.070 | 0.079 | 0.236 | 0.268 | 0.319 |
| 235.5 | A | -0.0637 0.0773 0.2833 | 0.018 | 0.026 | 0.355 | 0.097 | -0.080 | -0.022 | 0.133 |
| 243.7 | A | -0.0072 0.0945 -0.2200 | 0.000 | 0.037 | 0.200 | -0.086 | 0.007 | -0.003 | 0.079 |
| 255.9 | A | 0.1128 0.0726 0.3093 | 0.048 | 0.020 | 0.358 | 0.084 | 0.131 | 0.031 | 0.142 |
| 263.2 | A | -0.0215 -0.2205 0.1736 | 0.002 | 0.172 | 0.107 | -0.136 | -0.013 | 0.017 | 0.094 |
| 291.4 | A | 0.1535 -0.0943 0.0351 | 0.068 | 0.026 | 0.004 | -0.010 | 0.016 | -0.042 | 0.032 |
| 308.9 | A | -0.2274 0.0537 -0.1057 | 0.133 | 0.007 | 0.029 | -0.015 | 0.062 | -0.031 | 0.056 |
| 324.3 | A | 0.1764 -0.1065 -0.4596 | 0.073 | 0.026 | 0.493 | 0.114 | -0.189 | -0.044 | 0.197 |
| 363.7 | A | 0.1017 -0.3269 -0.0129 | 0.019 | 0.198 | 0.000 | 0.008 | -0.002 | -0.062 | 0.073 |
| 375.0 | A | -0.0091 0.3991 -0.0782 | 0.000 | 0.278 | 0.011 | -0.054 | 0.001 | -0.006 | 0.096 |
| 376.9 | A | 0.3806 0.2888 0.4339 | 0.250 | 0.144 | 0.325 | 0.216 | 0.285 | 0.190 | 0.240 |
| 396.7 | A | -0.2528 0.1142 0.0645 | 0.100 | 0.020 | 0.006 | 0.011 | -0.025 | -0.045 | 0.042 |
| 408.3 | A | -0.1581 -0.1646 0.1814 | 0.037 | 0.040 | 0.048 | -0.044 | -0.042 | 0.038 | 0.042 |
| 425.4 | A | -0.2838 0.1026 0.3525 | 0.109 | 0.014 | 0.169 | 0.049 | -0.136 | -0.039 | 0.097 |
| 465.4 | A | -0.4772 -0.0749 -0.1178 | 0.258 | 0.006 | 0.016 | 0.010 | 0.064 | 0.041 | 0.093 |
| 476.5 | A | -0.3464 0.3491 0.1968 | 0.130 | 0.132 | 0.042 | 0.074 | -0.074 | -0.131 | 0.101 |
| 504.7 | A | -0.1491 0.4539 -0.2762 | 0.021 | 0.198 | 0.073 | -0.121 | 0.040 | -0.065 | 0.098 |
| 541.8 | A | -0.0594 0.2831 -0.0853 | 0.003 | 0.067 | 0.006 | -0.020 | 0.004 | -0.014 | 0.025 |
| 641.6 | A | 0.5592 0.3598 0.3640 | 0.186 | 0.077 | 0.079 | 0.078 | 0.121 | 0.120 | 0.114 |
| 743.5 | A | 0.6580 -0.3121 0.2923 | 0.192 | 0.043 | 0.038 | -0.041 | 0.085 | -0.091 | 0.091 |
| 749.3 | A | -0.4320 -0.9422 0.3661 | 0.082 | 0.388 | 0.059 | -0.151 | -0.069 | 0.178 | 0.176 |
| 774.2 | A | 0.4505 -0.1528 0.2312 | 0.083 | 0.010 | 0.022 | -0.014 | 0.043 | -0.028 | 0.038 |
| 793.5 | A | -0.1308 0.0071 -0.1453 | 0.007 | 0.000 | 0.008 | 0.000 | 0.007 | 0.000 | 0.005 |
| 806.8 | A | -0.3418 0.2133 0.2741 | 0.044 | 0.017 | 0.028 | 0.022 | -0.035 | -0.027 | 0.030 |
| 811.4 | A | -0.1617 0.4576 0.5096 | 0.010 | 0.078 | 0.097 | 0.087 | -0.031 | -0.028 | 0.062 |
| 824.3 | A | -0.3656 0.0981 -0.2608 | 0.048 | 0.003 | 0.025 | -0.009 | 0.034 | -0.013 | 0.025 |
| 871.6 | A | 0.0202 0.0171 0.6548 | 0.000 | 0.000 | 0.139 | 0.004 | 0.004 | 0.000 | 0.046 |

With ε∞, the static permittivity is:

```
 8.789   0.564  -1.271
 0.564  12.235  -0.331
-1.271  -0.331  11.516
```

Its principal values are 8.25, 11.62 and 12.67, with a mean of 10.85, of which the lattice gives 64%. It is the value at fixed cell shape, harmonic and at 0 K.

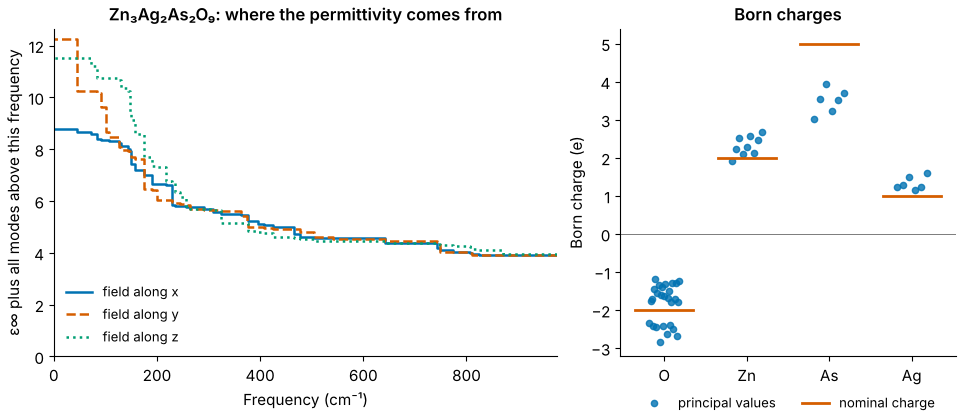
Left: the diagonal entries of the permittivity of polymorph S1 of Zn3Ag2As2O9, as ε∞ plus what each real polar mode adds, summed from the highest mode down, so that they reach the static values at zero frequency. Right: the three principal values of the Born charge of each site, by element.

## Longitudinal modes

A long longitudinal wave of polarisation carries its own field, which stiffens it. For a wave along the unit vector q, the dynamical matrix gains 4π(e²/4πε₀) (q·p)(q·p)′/(V q·ε∞·q) between any two polar modes. The table has the polar modes' frequencies in cm⁻¹, in order, without that field and for waves along each axis. A row needn't be one mode throughout, since the field mixes them.

| No field | q along x | q along y | q along z |
| --- | --- | --- | --- |
| 45.5 | 45.8 | 49.4 | 45.5 |
| 57.1 | 57.1 | 57.1 | 57.1 |
| 72.3 | 72.5 | 72.3 | 73.0 |
| 82.8 | 83.8 | 83.0 | 84.4 |
| 92.1 | 92.2 | 93.5 | 92.1 |
| 100.9 | 100.9 | 104.4 | 100.9 |
| 106.2 | 106.4 | 109.0 | 106.2 |
| 124.1 | 124.1 | 124.1 | 124.1 |
| 127.4 | 127.7 | 129.0 | 127.5 |
| 130.4 | 131.0 | 132.5 | 131.5 |
| 144.7 | 145.1 | 144.8 | 144.9 |
| 147.4 | 147.6 | 147.7 | 148.8 |
| 149.5 | 153.1 | 151.1 | 152.6 |
| 158.3 | 161.5 | 158.7 | 162.3 |
| 175.6 | 177.4 | 187.2 | 182.9 |
| 190.7 | 195.4 | 191.5 | 196.1 |
| 201.0 | 201.0 | 211.2 | 201.6 |
| 216.7 | 217.0 | 216.9 | 222.6 |
| 229.9 | 235.3 | 232.0 | 230.6 |
| 235.5 | 243.7 | 236.5 | 239.6 |
| 243.7 | 245.5 | 244.8 | 248.0 |
| 255.9 | 258.1 | 256.3 | 261.4 |
| 263.2 | 263.3 | 268.6 | 276.1 |
| 291.4 | 293.1 | 292.2 | 291.6 |
| 308.9 | 312.4 | 309.1 | 309.4 |
| 324.3 | 327.0 | 325.0 | 341.2 |
| 363.7 | 364.1 | 366.4 | 363.7 |
| 375.0 | 375.0 | 376.2 | 375.0 |
| 376.9 | 383.7 | 391.5 | 391.7 |
| 396.7 | 400.6 | 399.1 | 397.5 |
| 408.3 | 410.1 | 411.7 | 411.1 |
| 425.4 | 430.3 | 426.4 | 440.2 |
| 465.4 | 471.6 | 465.6 | 466.6 |
| 476.5 | 492.6 | 481.9 | 480.2 |
| 504.7 | 508.1 | 517.6 | 512.0 |
| 541.8 | 542.1 | 548.4 | 542.4 |
| 641.6 | 654.3 | 646.9 | 647.9 |
| 743.5 | 747.2 | 744.0 | 744.9 |
| 749.3 | 761.7 | 772.7 | 754.8 |
| 774.2 | 786.8 | 785.2 | 776.1 |
| 793.5 | 794.9 | 793.5 | 794.0 |
| 806.8 | 810.2 | 807.6 | 807.6 |
| 811.4 | 815.4 | 823.6 | 819.5 |
| 824.3 | 842.8 | 838.4 | 830.6 |
| 871.6 | 871.6 | 871.6 | 896.7 |

The Lyddane–Sachs–Teller relation checks the bookkeeping: the product of the squared frequencies with the field, over that without it, has to equal ε(0)/ε∞ along q. Along x the product is 2.244, and 8.789/3.917 = 2.244. Along y the product is 3.126, and 12.235/3.914 = 3.126. Along z the product is 2.901, and 11.516/3.970 = 2.901.

Over all directions the highest polar vibration reaches 897 cm⁻¹, against 872 without the field.

## Error bars

The response was calculated again on the same structure in HSE06, from a mesh of 3×3×3, to see how much rests on the functional. That run printed:

```
  ε∞ (high-frequency dielectric tensor):
        3.575077     0.003845     0.082314
        0.003845     3.566853    -0.002593
        0.082314    -0.002593     3.596665
  Born effective charges Z* (e; rows j = field, columns β = displacement):
    site 0:
        -2.06762   -0.21119   -0.21609
        -0.15249   -1.84099   -0.13768
        -0.22138   -0.16393   -1.95826
    site 1:
        -1.45584    0.07154    0.08419
         0.08456   -1.24036    0.10023
         0.03027    0.01247   -2.42379
    site 2:
        -1.63718    0.00456   -0.19795
         0.04391   -1.35054   -0.00877
        -0.23703   -0.04968   -2.35825
    site 3:
        -1.51181   -0.13552    0.16379
        -0.13473   -2.45333    0.52226
         0.21954    0.47369   -1.83141
    site 4:
        -1.69849    0.32292   -0.05650
         0.24876   -2.19407   -0.29961
        -0.03746   -0.24344   -1.48295
    site 5:
        -1.55185    0.18285   -0.00714
         0.10313   -2.38774    0.28641
        -0.01425    0.36065   -1.83721
    site 6:
        -2.13566    0.31345    0.31244
         0.32447   -1.56813    0.10722
         0.27767    0.13270   -1.78765
    site 7:
        -2.27946   -0.26105   -0.13531
        -0.38239   -1.42962   -0.18167
        -0.12604   -0.17800   -1.75344
    site 8:
        -2.19825   -0.31046   -0.54267
        -0.22312   -1.95751   -0.16578
        -0.44976   -0.14294   -1.50388
    site 9:
         2.41050    0.08429    0.25858
         0.00261    1.97178   -0.03466
         0.05516   -0.17797    2.32225
    site 10:
         2.27155   -0.08531   -0.06211
        -0.04431    2.14828   -0.15313
         0.00064   -0.08444    2.58605
    site 11:
         2.15303    0.11263   -0.12331
        -0.06000    2.49430    0.07359
        -0.13583   -0.00484    2.66903
    site 12:
         3.32635   -0.04201    0.26160
         0.17513    3.90291   -0.11450
         0.19347    0.01655    3.27754
    site 13:
         3.39467    0.04681    0.15585
         0.03282    3.54214   -0.00426
         0.21791    0.06993    3.57033
    site 14:
         1.47092   -0.08318   -0.05933
         0.01031    1.22801   -0.00444
         0.07740   -0.04256    1.22660
    site 15:
         1.50913   -0.01034    0.16396
        -0.02866    1.13489    0.01479
         0.14971    0.02181    1.28503
  Z* charge neutrality: 2.864e-2 e pre-enforcement
  solved inside a basis spanned on kpoints, on 6×6×6 k-points, taken by the longest dipole's decay: ε∞ is read to err by 2.4e-2, Z* by 2.0e-1 e
```

Its mean ε∞ is 3.5795, and its Born charges differ from the first run's by at most 0.057 e. Our DFT code puts this run's own error in ε∞ at 0.024.

The mean of ε∞ is 3.93 ± 0.01. Worked out again, it changes by 0.004 with ε∞ raised by the program's estimate of its error. With the field's response in HSE06 instead it is 3.58, which the error bar leaves out.

The mean static permittivity is 10.85 ± 0.03. Worked out again, it changes by 0.018 with every frequency raised by 0.03%, as the tests moved the first frozen mode, with its noise added in quadrature; by 0.007 with the Born charges raised by the program's estimate of their error; by 0.004 with ε∞ raised by the program's estimate of its error. In quadrature those give 0.020. With the field's response in HSE06 instead it is 10.46, which the error bar leaves out.

The error bars are numerical, and rounded up. They leave out the functional's own error, which is usually the larger, and all effects of temperature.

```
Our DFT code, r²SCAN, ε∞ and the Born charges: 16 atoms (P1 at rest), 5×5×4 k-points, 500 eV, 6 s on one NVIDIA H100 GPU
Our DFT code, HSE06, ε∞ and the Born charges: 16 atoms (P1 at rest), 3×3×3 k-points, 500 eV, 3.6 min on one NVIDIA H100 GPU
```

## Limits

The static value is harmonic, at 0 K and fixed cell shape, and leaves out any conduction by ions or electrons. The gap in r²SCAN is 1.38 eV. Such functionals usually make gaps too narrow, which makes ε∞ too high.
